# The electronic properties of each polymorph of Y2Ti3Pb3H30

The nominal charges in Y2Ti3Pb3H30 are Y +3, Ti +4, Pb +4 and H -1. A search with a learned interatomic potential found its low states, of which a few were chosen to stand for the rest. The states were relaxed in DFT (VASP 6.6.1, r²SCAN+rVV10, PAW, a cutoff of 600 eV, no spin-orbit coupling and no U), keeping their symmetry. They were picked by the potential's energies, as the lowest states of the close polymorphs and of some unlike ones, with samples of the orderings, so some low states are left out. The relaxations used a coarser k-mesh than the final energies and bands. A structure is given by its space group, its conventional cell in Å and degrees, and one atom of each site, with its Wyckoff position and fractional coordinates. Wave vectors and meshes refer to the primitive cell that was calculated, which isn't always the one printed. An atom's neighbours are those within 1.2 times the distance of its nearest, with each distance scaled by the two atoms' covalent radii, and any within the sum of those radii.

The states, with their space group (at a looser tolerance than in the listed structures), their energy in meV per atom above the lowest in DFT and in the learned potential, their volume in Å³/atom, and their r²SCAN+rVV10 gap in eV:
S7 (an ordered state), P1: 0.0, +0.6, 11.70, metal
S4 (an ordered state), P1: +0.2, +0.1, 11.56, metal
S15 (an ordered state), P1: +0.4, +3.5, 11.73, metal
F2-1 (one ordering of polymorph F2), P1: +0.5, +2.8, 12.10, metal
S6 (an ordered state), P1: +0.6, +0.5, 11.76, metal
S8 (an ordered state), P1: +0.8, +1.0, 11.79, metal
S1 (an ordered state), P1: +0.8, 0.0, 11.43, metal
S5 (an ordered state), P1: +1.6, +0.3, 12.10, metal, not fully relaxed
F1-1 (one ordering of polymorph F1), P1: +1.8, +1.9, 11.83, metal
S21 (an ordered state), P1: +2.5, +4.2, 12.12, metal
S18 (an ordered state of polymorph S21), P1: +3.3, +4.0, 12.06, metal, not fully relaxed
S16 (an ordered state), P1: +5.9, +3.7, 12.35, metal, not fully relaxed
S27 (an ordered state), P1: +6.7, +4.8, 13.35, metal
S28 (an ordered state), P1: +6.8, +4.8, 13.00, metal
S26 (an ordered state), P1: +7.4, +4.7, 13.83, metal, not fully relaxed
F1-SQS (a special quasirandom structure of polymorph F1), P1: +21.6, +22.6, 12.35, metal
S187 (an ordered state), P1: +37.4, +25.9, 13.45, metal
DFT failed for 1 more state: 1 ran out of time.

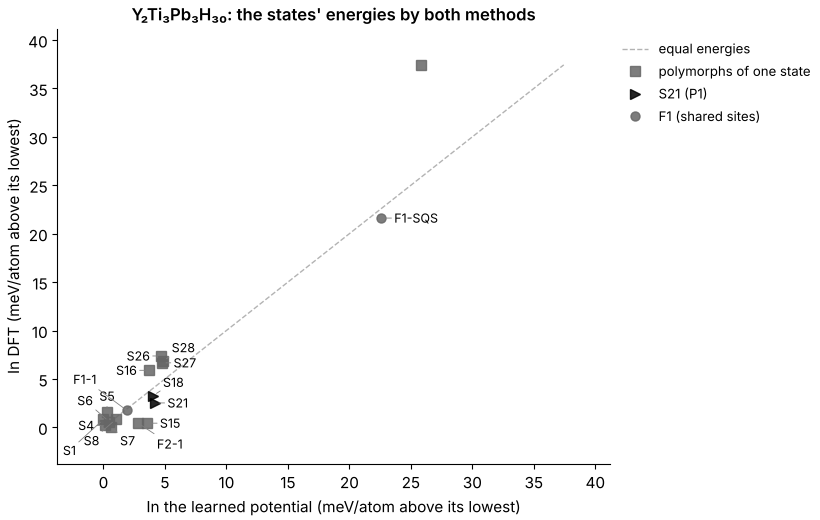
The static energies of the 17 states calculated in r²SCAN+rVV10 against the learned potential's, by polymorph. DFT puts S7 lowest, and the potential's lowest of these, S1, 0.8 meV/atom above it. After a common shift the two differ by 3.1 meV/atom, as a root mean square.

## Each polymorph's properties

The polymorphs' properties are for static structures, with no thermal expansion and no shift of the gap by vibrations.

Polymorph S7, which is taken as one ordered structure:
volume: 11.70 Å³/atom
share that is metallic: 1.00
r²SCAN+rVV10 gap: 0.000 eV
density of states at the Fermi level: 0.162 per eV and atom

Polymorph S4, which is taken as one ordered structure:
volume: 11.56 Å³/atom
share that is metallic: 1.00
r²SCAN+rVV10 gap: 0.000 eV
density of states at the Fermi level: 0.168 per eV and atom

Polymorph S15, which is taken as one ordered structure:
volume: 11.73 Å³/atom
share that is metallic: 1.00
r²SCAN+rVV10 gap: 0.000 eV
density of states at the Fermi level: 0.161 per eV and atom

Polymorph F2, from its one ordering with a weight in DFT, F2-1:
volume: 12.10 Å³/atom
share that is metallic: 1.00
r²SCAN+rVV10 gap: 0.000 eV
density of states at the Fermi level: 0.207 per eV and atom

Polymorph S6, which is taken as one ordered structure:
volume: 11.76 Å³/atom
share that is metallic: 1.00
r²SCAN+rVV10 gap: 0.000 eV
density of states at the Fermi level: 0.159 per eV and atom

Polymorph S8, which is taken as one ordered structure:
volume: 11.79 Å³/atom
share that is metallic: 1.00
r²SCAN+rVV10 gap: 0.000 eV
density of states at the Fermi level: 0.157 per eV and atom

Polymorph S1, which is taken as one ordered structure:
volume: 11.43 Å³/atom
share that is metallic: 1.00
r²SCAN+rVV10 gap: 0.000 eV
density of states at the Fermi level: 0.158 per eV and atom

Polymorph S5, which is taken as one ordered structure:
volume: 12.10 Å³/atom
share that is metallic: 1.00
r²SCAN+rVV10 gap: 0.000 eV
density of states at the Fermi level: 0.187 per eV and atom

Polymorph F1, from its one ordering with a weight in DFT, F1-1:
volume: 11.83 Å³/atom
share that is metallic: 1.00
r²SCAN+rVV10 gap: 0.000 eV
density of states at the Fermi level: 0.205 per eV and atom

Polymorph S21, which is taken as one ordered structure:
volume: 12.12 Å³/atom
share that is metallic: 1.00
r²SCAN+rVV10 gap: 0.000 eV
density of states at the Fermi level: 0.160 per eV and atom

Polymorph S16, which is taken as one ordered structure:
volume: 12.35 Å³/atom
share that is metallic: 1.00
r²SCAN+rVV10 gap: 0.000 eV
density of states at the Fermi level: 0.198 per eV and atom

Polymorph S27, which is taken as one ordered structure:
volume: 13.35 Å³/atom
share that is metallic: 1.00
r²SCAN+rVV10 gap: 0.000 eV
density of states at the Fermi level: 0.180 per eV and atom

Polymorph S28, which is taken as one ordered structure:
volume: 13.00 Å³/atom
share that is metallic: 1.00
r²SCAN+rVV10 gap: 0.000 eV
density of states at the Fermi level: 0.181 per eV and atom

Polymorph S26, which is taken as one ordered structure:
volume: 13.83 Å³/atom
share that is metallic: 1.00
r²SCAN+rVV10 gap: 0.000 eV
density of states at the Fermi level: 0.197 per eV and atom

Polymorph S187, which is taken as one ordered structure:
volume: 13.45 Å³/atom
share that is metallic: 1.00
r²SCAN+rVV10 gap: 0.000 eV
density of states at the Fermi level: 0.214 per eV and atom

The mean density of states of polymorph F2 at 300 K, per eV and atom, every 0.2 eV from -8 eV, with each ordering's valence top or Fermi level at 0:
0.22 0.27 0.38 0.48 0.56 0.48 0.30 0.23 0.17 0.21 0.14 0.15 0.18 0.15 0.13 0.13 0.18 0.13 0.05 0.05 0.08 0.10 0.11 0.11 0.12 0.10 0.07 0.04 0.04 0.09 0.10 0.11 0.19 0.11 0.07 0.10 0.12 0.13 0.13 0.17 0.22 0.21 0.27 0.20 0.11 0.20 0.28 0.29 0.25 0.25 0.36 0.33 0.24 0.21 0.20 0.20 0.24 0.23 0.25 0.32 0.41 0.51 0.49 0.45 0.41 0.31 0.33 0.31 0.32 0.32 0.28 0.30 0.26

The mean density of states of polymorph F2 at 900 K, per eV and atom, every 0.2 eV from -8 eV, with each ordering's valence top or Fermi level at 0:
0.22 0.27 0.38 0.48 0.56 0.48 0.30 0.23 0.17 0.21 0.14 0.15 0.18 0.15 0.13 0.13 0.18 0.13 0.05 0.05 0.08 0.10 0.11 0.11 0.12 0.10 0.07 0.04 0.04 0.09 0.10 0.11 0.19 0.11 0.07 0.10 0.12 0.13 0.13 0.17 0.22 0.21 0.27 0.20 0.11 0.20 0.28 0.29 0.25 0.25 0.36 0.33 0.24 0.21 0.20 0.20 0.24 0.23 0.25 0.32 0.41 0.51 0.49 0.45 0.41 0.31 0.33 0.31 0.32 0.32 0.28 0.30 0.26

The mean density of states of polymorph F1 at 300 K, per eV and atom, every 0.2 eV from -8 eV, with each ordering's valence top or Fermi level at 0:
0.17 0.22 0.25 0.36 0.51 0.59 0.47 0.20 0.13 0.13 0.14 0.16 0.11 0.14 0.16 0.16 0.18 0.19 0.12 0.11 0.14 0.09 0.07 0.09 0.10 0.09 0.09 0.08 0.13 0.08 0.08 0.13 0.10 0.15 0.11 0.09 0.11 0.12 0.12 0.14 0.23 0.16 0.14 0.16 0.20 0.28 0.27 0.28 0.23 0.31 0.37 0.32 0.28 0.29 0.25 0.26 0.15 0.18 0.27 0.30 0.35 0.44 0.50 0.45 0.45 0.36 0.30 0.27 0.33 0.26 0.23 0.21 0.23 0.27 0.23 0.21

The mean density of states of polymorph F1 at 900 K, per eV and atom, every 0.2 eV from -8 eV, with each ordering's valence top or Fermi level at 0:
0.17 0.22 0.25 0.36 0.51 0.59 0.47 0.20 0.13 0.13 0.14 0.16 0.11 0.14 0.16 0.16 0.18 0.19 0.12 0.11 0.14 0.09 0.07 0.09 0.10 0.09 0.09 0.08 0.13 0.08 0.08 0.13 0.10 0.15 0.11 0.09 0.11 0.12 0.12 0.14 0.23 0.16 0.14 0.16 0.20 0.28 0.27 0.28 0.23 0.31 0.37 0.32 0.28 0.29 0.25 0.26 0.15 0.18 0.27 0.30 0.35 0.44 0.50 0.45 0.45 0.36 0.30 0.27 0.33 0.26 0.23 0.21 0.23 0.27 0.23 0.21

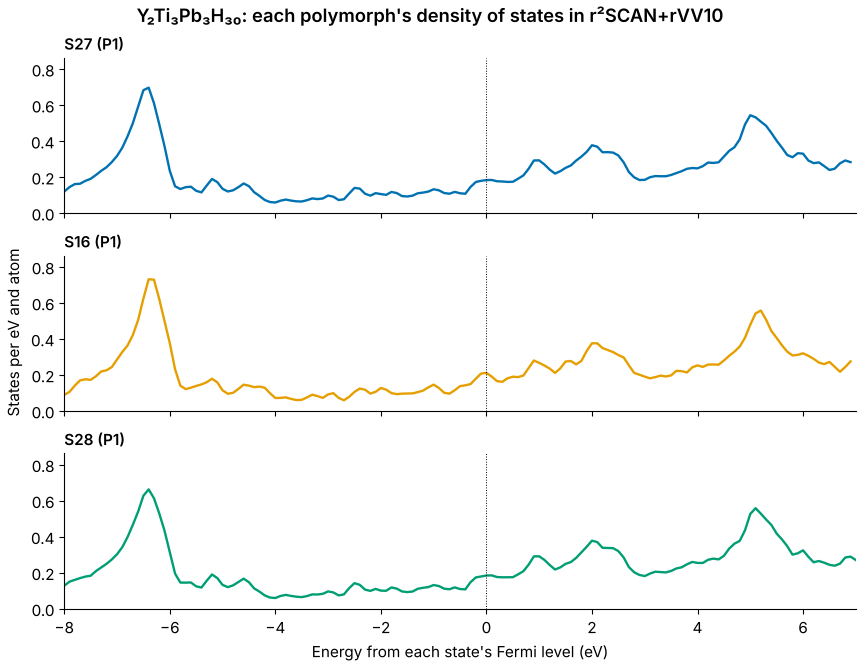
The density of states of S27, S16 and S28, the lowest 3 polymorphs in the potential at 300 K that have DFT. Each state's Fermi level is put at 0, and each is smeared by 0.1 eV.
